# Isotope shifts of the vibrations: K2TlAgHg2Sb6O18, polymorph F1

The nominal charges in K2TlAgHg2Sb6O18 are K +1, Tl +1, Ag +1, Hg +1, Sb +5 and O -2.

## Ordering F1-1 (P1)

It stands for 70% of the polymorph at 300 K. Its modes are its own, so what follows isn't averaged with other orderings.

The modes are from r²SCAN+rVV10, in our DFT code.

Changing an isotope changes the masses and leaves the force constants alone, so the shifts show which atoms each line belongs to. The dynamical matrix was built again from the force constants that were calculated for the vibrations at Γ, with each of the elements below in turn given another mass, and modes were paired by the overlap of their eigenvectors. A star marks a pair whose squared overlap is under 0.7, where the new mass mixes neighbouring modes and the shift means little. The masses are physical constants.

| Element | Usual mass (amu) | Substituted mass (amu) |
| --- | --- | --- |
| O | 15.999 | 17.999 |
| K | 39.098 | 40.962 |
| Ag | 107.868 | 108.905 |
| Sb | 121.760 | 122.904 |

| cm⁻¹ | Symmetry | O's share (%), and shift with ¹⁸O (cm⁻¹) | K's share (%), and shift with ⁴¹K (cm⁻¹) | Ag's share (%), and shift with ¹⁰⁹Ag (cm⁻¹) | Sb's share (%), and shift with ¹²³Sb (cm⁻¹) |
| --- | --- | --- | --- | --- | --- |
| 24.2 | A | 2, -0.03 | 3, -0.02 | 27, -0.03 | 4, 0.00 |
| 29.8 | A | 2, -0.03 | 20, -0.15 | 1, 0.00 | 4, -0.01 |
| 32.7 | A | 2, -0.04 | 4, -0.03 | 19, -0.03 | 4, -0.01 |
| 34.2 | A | 1, -0.02 | 7, -0.05 | 8, -0.01 | 2, 0.00 |
| 38.0 | A | 2, -0.04 | 30, -0.27 | 2, 0.00 | 3, -0.01 |
| 39.2 | A | 2, -0.04 | 1, -0.01 | 15, -0.03 | 3, -0.01 |
| 39.5 | A | 2, -0.06 | 2, -0.02 | 17, -0.03 | 5, -0.01 |
| 41.6 | A | 2, -0.06 | 1, -0.01 | 12, -0.02 | 5, -0.01 |
| 45.5 | A | 7, -0.19 | 3, -0.03 | 6, -0.01 | 12, -0.03 |
| 48.2 | A | 2, -0.07 | 4, -0.05 | 3, -0.01 | 5, -0.01 |
| 48.3 | A | 4, -0.13 | 1, -0.01 | 6, -0.01 | 7, -0.02 |
| 51.0 | A | 5, -0.18 | 2, -0.02 | 11, -0.03 | 8, -0.02 |
| 54.2 | A | 5, -0.17 | 1, -0.01 | 5, -0.01 | 8, -0.02 |
| 59.1 | A | 5, -0.18 | 2, -0.03 | 5, -0.01 | 9, -0.03 |
| 61.5 | A | 5, -0.19 | 8, -0.12 | 6, -0.02 | 12, -0.03 |
| 67.3 | A | 5, -0.18 | 2, -0.03 | 9, -0.03 | 14, -0.04 |
| 67.7 | A | 28, -1.16 | 3, -0.05 | 10, -0.03 | 33, -0.10 |
| 76.1 | A | 4, -0.19 | 7, -0.21 | 52, -0.19 | 5, -0.02 |
| 78.0 | A | 2, -0.12 | 49, -0.81 | 13, -0.05 | 3, -0.01 |
| 80.8 | A | 7, -0.34 | 2, -0.03 | 62, -0.24 | 16, -0.06 |
| 83.6 | A | 5, -0.24 | 7, -0.11 | 52, -0.21 | 11, -0.05 |
| 85.5 | A | 3, -0.17 | 1, -0.02 | 57, -0.23 | 9, -0.03 |
| 92.6 | A | 8, -0.61 | 53, -1.15 | 1, -0.01 | 7, -0.03 |
| 96.3 | A | 8, -0.56 | 2, -0.04 | 59, -0.27 | 11, -0.05 |
| 99.0 | A | 30, -1.79 | 10, -0.23 | 19, -0.09 | 31, -0.15 |
| 101.6 | A | 13, -0.79 | 5, -0.13 | 43, -0.21 | 19, -0.09 |
| 105.4 | A | 35, -2.07 | 7, -0.17 | 12, -0.06 | 42, -0.21 |
| 110.3 | A | 16, -1.11 | 59, -1.52 | 1, 0.00 | 21, -0.11 |
| 115.1 | A | 36, -2.59 | 12, -0.38 | 4, -0.02 | 45, -0.24 |
| 117.8 | A | 22, -1.64 | 42, -1.15 | 1, -0.01 | 27, -0.15 |
| 123.9 | A | 22, -1.67 | 42, -1.22 | 3, -0.02 | 32, -0.18 |
| 127.0 | A | 38, -2.98 | 14, -0.45 | 2, -0.01 | 42, -0.25 |
| 129.2 | A | 25, -2.10 | 29, -0.89 | 2, -0.01 | 40, -0.24 |
| 129.6 | A | 24, -1.90 | 32, -0.96 | 3, -0.02 | 37, -0.22 |
| 136.9 | A | 26, -2.20 | 25, -0.82 | 1, -0.01 | 47, -0.30 |
| 138.2 | A | 38, -3.18 | 5, -0.19 | 1, -0.01 | 53, -0.35 |
| 140.3 | A | 33, -2.70 | 13, -0.42 | 2, -0.01 | 48, -0.32 |
| 142.4 | A | 30, -3.53* | 10, -0.35 | 1, -0.01 | 56, -0.37 |
| 143.3 | A | 28, -2.66* | 16, -0.51 | 0, 0.00 | 53, -0.35 |
| 144.0 | A | 29, -2.00* | 12, -0.37 | 2, -0.01 | 52, -0.35 |
| 148.2 | A | 37, -2.91 | 9, -0.33 | 0, 0.00 | 48, -0.33 |
| 149.9 | A | 13, -1.05 | 6, -0.21 | 6, -0.04 | 21, -0.15 |
| 153.5 | A | 22, -2.10 | 3, -0.11 | 1, -0.01 | 71, -0.51 |
| 159.9 | A | 27, -2.75 | 14, -0.53 | 1, -0.01 | 55, -0.41 |
| 160.4 | A | 19, -1.88 | 10, -0.37 | 2, -0.02 | 54, -0.40 |
| 164.6 | A | 36, -3.52 | 19, -0.78 | 1, -0.01 | 41, -0.32 |
| 169.4 | A | 23, -2.61 | 29, -1.30 | 1, -0.01 | 38, -0.30 |
| 171.4 | A | 22, -2.76 | 38, -1.48 | 0, 0.00 | 30, -0.24 |
| 173.6 | A | 10, -1.12 | 12, -0.44 | 1, -0.01 | 18, -0.15 |
| 176.5 | A | 46, -5.48 | 17, -0.85 | 1, -0.01 | 35, -0.29 |
| 183.0 | A | 31, -1.35* | 50, -2.16 | 0, 0.00 | 18, -0.16 |
| 183.7 | A | 48, -6.36* | 16, -0.67 | 0, 0.00 | 32, -0.29 |
| 184.7 | A | 51, -8.47* | 23, -1.11 | 0, 0.00 | 23, -0.19 |
| 187.1 | A | 50, -4.53* | 30, -1.27 | 0, 0.00 | 19, -0.16 |
| 188.3 | A | 42, -4.72 | 24, -1.00 | 0, 0.00 | 32, -0.28 |
| 190.8 | A | 42, -3.83 | 24, -1.11 | 0, 0.00 | 30, -0.27 |
| 192.2 | A | 36, -4.40 | 15, -0.60 | 0, 0.00 | 45, -0.41 |
| 194.1 | A | 41, -4.23 | 18, -0.69 | 0, 0.00 | 39, -0.35 |
| 197.5 | A | 43, -5.41 | 11, -0.48 | 0, 0.00 | 40, -0.37 |
| 198.5 | A | 42, -4.74 | 7, -0.27 | 0, 0.00 | 51, -0.47 |
| 200.7 | A | 46, -4.66 | 22, -0.92 | 0, 0.00 | 30, -0.28 |
| 206.9 | A | 51, -6.69 | 10, -0.48 | 1, -0.01 | 37, -0.37 |
| 209.3 | A | 41, -5.70* | 10, -0.47 | 1, -0.01 | 47, -0.46 |
| 212.8 | A | 48, -6.74* | 8, -0.42 | 0, 0.00 | 42, -0.42 |
| 214.0 | A | 52, -6.76* | 6, -0.28 | 0, 0.00 | 40, -0.40 |
| 215.6 | A | 46, -6.38* | 6, -0.25 | 0, 0.00 | 48, -0.50 |
| 216.2 | A | 54, -6.01* | 8, -0.34 | 0, 0.00 | 37, -0.36 |
| 220.2 | A | 56, -6.65 | 3, -0.19 | 1, -0.01 | 39, -0.40 |
| 222.9 | A | 50, -6.28 | 6, -0.53 | 1, -0.01 | 42, -0.43 |
| 223.6 | A | 48, -5.58 | 12, -0.43 | 0, 0.00 | 39, -0.40 |
| 229.2 | A | 49, -6.75 | 19, -0.95 | 0, 0.00 | 31, -0.33 |
| 233.3 | A | 41, -6.65 | 21, -1.10 | 0, 0.00 | 36, -0.39 |
| 238.0 | A | 50, -7.90* | 19, -1.07 | 0, 0.00 | 29, -0.32 |
| 241.2 | A | 62, -7.97* | 16, -0.83 | 0, 0.00 | 22, -0.24 |
| 242.4 | A | 80, -11.24 | 3, -0.17 | 0, 0.00 | 16, -0.18 |
| 245.4 | A | 63, -8.84 | 10, -0.53 | 0, 0.00 | 26, -0.31 |
| 248.7 | A | 64, -9.76* | 5, -0.28 | 0, 0.00 | 30, -0.36 |
| 252.5 | A | 75, -10.46 | 6, -0.39 | 0, 0.00 | 18, -0.21 |
| 253.0 | A | 55, -10.27* | 5, -0.26 | 0, 0.00 | 40, -0.53 |
| 254.3 | A | 55, -5.38* | 6, -0.26 | 0, 0.00 | 39, -0.39 |
| 264.1 | A | 67, -10.50* | 6, -0.38 | 0, 0.00 | 26, -0.32 |
| 267.4 | A | 88, -13.61* | 2, -0.10 | 0, 0.00 | 10, -0.13 |
| 269.0 | A | 78, -11.55 | 4, -0.26 | 0, 0.00 | 18, -0.22 |
| 271.3 | A | 74, -11.50 | 6, -0.35 | 0, 0.00 | 20, -0.26 |
| 274.1 | A | 83, -13.54 | 3, -0.17 | 0, 0.00 | 14, -0.19 |
| 275.9 | A | 61, -9.02* | 5, -0.30 | 0, 0.00 | 34, -0.41 |
| 279.0 | A | 88, -14.06 | 3, -0.17 | 0, 0.00 | 9, -0.12 |
| 281.0 | A | 88, -14.38 | 2, -0.13 | 0, 0.00 | 10, -0.13 |
| 283.7 | A | 36, -5.85 | 1, -0.07 | 0, 0.00 | 63, -0.83 |
| 285.7 | A | 84, -14.06* | 2, -0.13 | 0, 0.00 | 14, -0.19 |
| 286.5 | A | 83, -13.06* | 1, -0.09 | 0, 0.00 | 15, -0.20 |
| 288.9 | A | 75, -12.00 | 3, -0.19 | 0, 0.00 | 22, -0.29 |
| 295.7 | A | 82, -13.30 | 3, -0.19 | 0, 0.00 | 14, -0.19 |
| 300.7 | A | 75, -12.65 | 0, -0.03 | 0, 0.00 | 24, -0.34 |
| 305.5 | A | 70, -12.12 | 1, -0.04 | 0, 0.00 | 29, -0.41 |
| 310.2 | A | 78, -13.35 | 2, -0.15 | 0, 0.00 | 20, -0.29 |
| 310.7 | A | 74, -13.05 | 1, -0.09 | 0, 0.00 | 25, -0.36 |
| 317.6 | A | 71, -12.36 | 0, -0.02 | 0, 0.00 | 28, -0.42 |
| 324.3 | A | 60, -12.36 | 1, -0.04 | 0, 0.00 | 39, -0.61 |
| 329.7 | A | 49, -10.61 | 1, -0.05 | 0, 0.00 | 50, -0.76 |
| 333.7 | A | 69, -11.85* | 1, -0.06 | 0, 0.00 | 30, -0.47 |
| 335.1 | A | 73, -15.07* | 1, -0.11 | 0, 0.00 | 25, -0.39 |
| 344.0 | A | 85, -16.44 | 1, -0.05 | 0, 0.00 | 15, -0.23 |
| 347.3 | A | 84, -16.84* | 0, -0.03 | 0, 0.00 | 15, -0.25 |
| 351.2 | A | 81, -12.28* | 0, -0.03 | 0, 0.00 | 18, -0.28 |
| 353.1 | A | 83, -17.09 | 0, -0.03 | 0, 0.00 | 16, -0.27 |
| 355.4 | A | 83, -16.91 | 1, -0.06 | 0, 0.00 | 16, -0.27 |
| 382.6 | A | 88, -19.48 | 0, 0.00 | 0, 0.00 | 12, -0.21 |
| 388.9 | A | 85, -19.49 | 0, -0.01 | 0, 0.00 | 15, -0.27 |
| 394.5 | A | 84, -19.27 | 1, -0.05 | 0, 0.00 | 15, -0.28 |
| 396.8 | A | 84, -18.63 | 0, -0.01 | 0, 0.00 | 16, -0.30 |
| 397.5 | A | 89, -19.83 | 0, -0.02 | 0, 0.00 | 11, -0.20 |
| 400.4 | A | 82, -19.26 | 0, -0.01 | 0, 0.00 | 18, -0.34 |
| 403.3 | A | 88, -20.53 | 0, -0.02 | 0, 0.00 | 12, -0.23 |
| 406.3 | A | 89, -20.77 | 0, -0.03 | 0, 0.00 | 10, -0.20 |
| 409.0 | A | 87, -20.11 | 0, -0.01 | 0, 0.00 | 13, -0.25 |
| 410.2 | A | 84, -19.63 | 0, -0.02 | 0, 0.00 | 16, -0.30 |
| 412.0 | A | 87, -19.67 | 0, -0.02 | 0, 0.00 | 13, -0.25 |
| 414.4 | A | 86, -20.45* | 0, -0.03 | 0, 0.00 | 14, -0.27 |
| 417.7 | A | 78, -17.86* | 0, -0.02 | 0, 0.00 | 22, -0.42 |
| 418.7 | A | 79, -17.55* | 0, -0.02 | 0, 0.00 | 21, -0.41 |
| 419.5 | A | 87, -21.63 | 0, -0.04 | 0, 0.00 | 13, -0.24 |
| 421.4 | A | 76, -18.11* | 0, -0.02 | 0, 0.00 | 23, -0.46 |
| 425.5 | A | 90, -21.24* | 0, -0.03 | 0, 0.00 | 10, -0.20 |
| 430.1 | A | 90, -21.82 | 1, -0.06 | 0, 0.00 | 10, -0.19 |
| 431.8 | A | 89, -21.90 | 0, -0.01 | 0, 0.00 | 11, -0.22 |
| 436.8 | A | 92, -23.02 | 0, -0.02 | 0, 0.00 | 7, -0.15 |
| 439.4 | A | 90, -22.24 | 0, -0.01 | 0, 0.00 | 9, -0.19 |
| 444.2 | A | 73, -18.17 | 0, -0.02 | 0, 0.00 | 26, -0.55 |
| 447.1 | A | 70, -17.18 | 0, -0.01 | 0, 0.00 | 29, -0.60 |
| 451.6 | A | 66, -16.60 | 0, -0.01 | 0, 0.00 | 34, -0.70 |
| 461.3 | A | 80, -20.55 | 0, -0.02 | 0, 0.00 | 19, -0.41 |
| 466.0 | A | 81, -21.16 | 0, -0.02 | 0, 0.00 | 18, -0.39 |
| 478.4 | A | 96, -26.51 | 0, 0.00 | 0, 0.00 | 4, -0.09 |
| 481.9 | A | 91, -25.45 | 0, -0.01 | 0, 0.00 | 9, -0.19 |
| 485.6 | A | 82, -20.40* | 0, -0.02 | 0, 0.00 | 17, -0.41 |
| 487.6 | A | 93, -27.92* | 0, -0.03 | 0, 0.00 | 7, -0.14 |
| 489.3 | A | 96, -27.03 | 0, -0.04 | 0, 0.00 | 3, -0.08 |
| 493.2 | A | 93, -25.35* | 0, -0.05 | 0, 0.00 | 6, -0.14 |
| 495.8 | A | 98, -27.68* | 1, -0.08 | 0, 0.00 | 1, -0.02 |
| 502.0 | A | 99, -28.50 | 0, 0.00 | 0, 0.00 | 0, -0.01 |
| 567.7 | A | 99, -32.24 | 0, 0.00 | 0, 0.00 | 1, -0.02 |
| 575.2 | A | 99, -32.60 | 0, 0.00 | 0, 0.00 | 1, -0.02 |
| 583.7 | A | 99, -33.00 | 0, 0.00 | 0, 0.00 | 1, -0.03 |
| 588.7 | A | 98, -32.99 | 0, 0.00 | 0, 0.00 | 2, -0.06 |
| 591.6 | A | 99, -33.57 | 0, 0.00 | 0, 0.00 | 1, -0.02 |
| 613.1 | A | 97, -34.06 | 0, 0.00 | 0, 0.00 | 3, -0.08 |
| 622.5 | A | 98, -34.90 | 0, 0.00 | 0, 0.00 | 2, -0.06 |
| 634.8 | A | 95, -34.37 | 0, 0.00 | 0, 0.00 | 5, -0.15 |
| 637.4 | A | 95, -34.59 | 0, 0.00 | 0, 0.00 | 5, -0.14 |
| 659.0 | A | 97, -36.70 | 0, 0.00 | 0, 0.00 | 3, -0.08 |
| 666.7 | A | 96, -36.55 | 0, 0.00 | 0, 0.00 | 4, -0.13 |
| 668.2 | A | 97, -37.01 | 0, 0.00 | 0, 0.00 | 3, -0.09 |
| 672.3 | A | 96, -36.97 | 0, 0.00 | 0, 0.00 | 4, -0.12 |
| 676.1 | A | 96, -36.93 | 0, 0.00 | 0, 0.00 | 4, -0.14 |
| 678.8 | A | 96, -37.09 | 0, 0.00 | 0, 0.00 | 4, -0.14 |
| 683.1 | A | 95, -37.12 | 0, 0.00 | 0, 0.00 | 5, -0.15 |
| 686.1 | A | 95, -37.04 | 0, 0.00 | 0, 0.00 | 5, -0.17 |
| 688.8 | A | 97, -38.09 | 0, 0.00 | 0, 0.00 | 3, -0.10 |
| 699.5 | A | 96, -38.52 | 0, 0.00 | 0, 0.00 | 4, -0.12 |
| 700.7 | A | 96, -38.41 | 0, 0.00 | 0, 0.00 | 4, -0.13 |
| 710.9 | A | 96, -38.99 | 0, 0.00 | 0, 0.00 | 4, -0.13 |
| 722.3 | A | 95, -39.32 | 0, 0.00 | 0, 0.00 | 5, -0.16 |
| 731.3 | A | 95, -39.60 | 0, 0.00 | 0, 0.00 | 5, -0.18 |
| 737.3 | A | 95, -39.98 | 0, 0.00 | 0, 0.00 | 5, -0.17 |
| 743.5 | A | 95, -40.14 | 0, 0.00 | 0, 0.00 | 5, -0.19 |
| 775.9 | A | 94, -41.72 | 0, -0.01 | 0, 0.00 | 6, -0.20 |
| 779.1 | A | 94, -41.88 | 0, -0.01 | 0, 0.00 | 6, -0.21 |
| 793.9 | A | 96, -43.59 | 0, 0.00 | 0, 0.00 | 4, -0.15 |
| 800.9 | A | 98, -44.81 | 0, 0.00 | 0, 0.00 | 2, -0.07 |
| 802.4 | A | 98, -45.14 | 0, 0.00 | 0, 0.00 | 2, -0.06 |
| 809.2 | A | 98, -45.58 | 0, 0.00 | 0, 0.00 | 2, -0.07 |
| 812.1 | A | 98, -45.14 | 0, 0.00 | 0, 0.00 | 2, -0.08 |
| 815.5 | A | 97, -45.10 | 0, 0.00 | 0, 0.00 | 3, -0.11 |
| 826.4 | A | 97, -45.80 | 0, 0.00 | 0, 0.00 | 3, -0.11 |
| 832.1 | A | 96, -45.88 | 0, 0.00 | 0, 0.00 | 3, -0.14 |
| 833.9 | A | 97, -46.18 | 0, 0.00 | 0, 0.00 | 3, -0.11 |

For a small change of mass, or a mode that the element dominates, and unless the mode mixes with a near one of its own symmetry, a shift is close to ω[√(1 − s(1 − m/m′)) − 1], where m and m′ are the two masses and s is the element's share of the kinetic energy. That is exact for a diatomic molecule, and for any mode to first order in the change of mass. For the mode at 834 cm⁻¹ (A) with ¹⁸O that is 833.9 × [√(1 − 0.971 × 0.1111) − 1] = -46.26 cm⁻¹, against -46.18 from the whole matrix. The shifts are harmonic, and leave out the change of volume and the disorder of a mixture of isotopes.

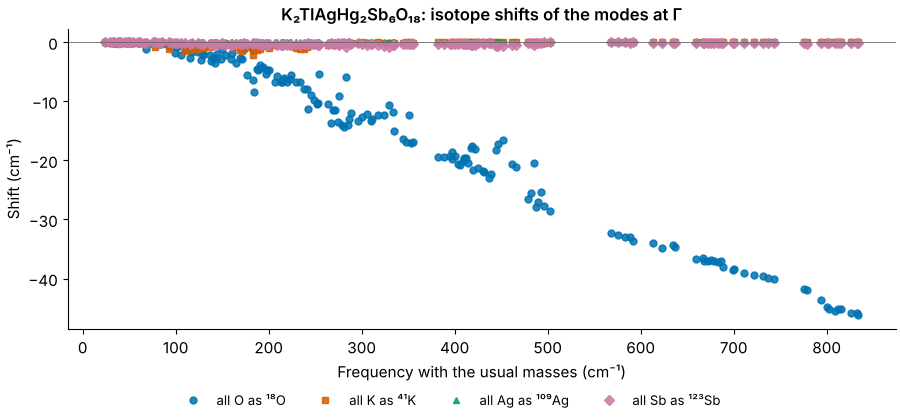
How far each real mode at Γ of ordering F1-1 (P1) moves when all atoms of one element are given another isotope's mass.

## Ordering F1-26 (Cc)

It stands for 29% of the polymorph at 300 K. Its modes are its own, so what follows isn't averaged with other orderings.

The modes are from r²SCAN+rVV10, in our DFT code.

Changing an isotope changes the masses and leaves the force constants alone, so the shifts show which atoms each line belongs to. The dynamical matrix was built again from the force constants that were calculated for the vibrations at Γ, with each of the elements below in turn given another mass, and modes were paired by the overlap of their eigenvectors. A star marks a pair whose squared overlap is under 0.7, where the new mass mixes neighbouring modes and the shift means little. The masses are physical constants.

| Element | Usual mass (amu) | Substituted mass (amu) |
| --- | --- | --- |
| Ag | 107.868 | 108.905 |
| Sb | 121.760 | 122.904 |
| O | 15.999 | 17.999 |
| K | 39.098 | 40.962 |

| cm⁻¹ | Symmetry | Ag's share (%), and shift with ¹⁰⁹Ag (cm⁻¹) | Sb's share (%), and shift with ¹²³Sb (cm⁻¹) | O's share (%), and shift with ¹⁸O (cm⁻¹) | K's share (%), and shift with ⁴¹K (cm⁻¹) |
| --- | --- | --- | --- | --- | --- |
| 20.9 | A′ | 1, 0.00 | 4, 0.00 | 2, -0.02 | 0, 0.00 |
| 21.4 | A″ | 34, -0.04 | 9, -0.01 | 4, -0.05 | 2, -0.01 |
| 29.3 | A″ | 15, -0.02 | 1, 0.00 | 0, -0.01 | 1, -0.01 |
| 30.0 | A′ | 4, -0.01 | 11, -0.02 | 7, -0.13 | 60, -0.43 |
| 31.2 | A′ | 9, -0.01 | 1, 0.00 | 1, -0.01 | 1, -0.01 |
| 31.8 | A″ | 6, -0.01 | 1, 0.00 | 0, -0.01 | 4, -0.03 |
| 35.2 | A′ | 24, -0.04 | 10, -0.02 | 6, -0.14 | 22, -0.17 |
| 38.6 | A″ | 1, 0.00 | 2, 0.00 | 1, -0.02 | 0, 0.00 |
| 43.7 | A′ | 1, 0.00 | 7, -0.02 | 5, -0.15 | 2, -0.02 |
| 48.4 | A″ | 1, 0.00 | 5, -0.01 | 2, -0.07 | 36, -0.42 |
| 49.4 | A′ | 6, -0.01 | 7, -0.02 | 4, -0.11 | 1, -0.02 |
| 52.2 | A″ | 1, 0.00 | 1, 0.00 | 1, -0.02 | 2, -0.02 |
| 56.3 | A′ | 2, -0.01 | 8, -0.02 | 5, -0.23 | 3, -0.04 |
| 57.2 | A′ | 61, -0.17 | 11, -0.03 | 9, -0.33 | 2, -0.03 |
| 59.2 | A′ | 8, -0.02 | 8, -0.02 | 5, -0.18 | 21, -0.29 |
| 59.6 | A″ | 1, 0.00 | 7, -0.02 | 3, -0.11 | 3, -0.04 |
| 62.2 | A″ | 1, 0.00 | 4, -0.01 | 2, -0.07 | 1, -0.02 |
| 62.7 | A′ | 21, -0.06 | 22, -0.06 | 20, -0.68 | 3, -0.05 |
| 66.8 | A′ | 4, -0.01 | 21, -0.07 | 10, -0.40 | 5, -0.07 |
| 75.3 | A″ | 65, -0.24 | 15, -0.05 | 5, -0.21 | 2, -0.03 |
| 83.0 | A″ | 5, -0.02 | 6, -0.03 | 6, -0.33 | 52, -0.99 |
| 89.6 | A″ | 74, -0.32 | 8, -0.04 | 4, -0.21 | 0, -0.01 |
| 90.3 | A″ | 60, -0.26 | 5, -0.02 | 3, -0.17 | 3, -0.05 |
| 94.8 | A′ | 71, -0.32 | 13, -0.06 | 5, -0.29 | 1, -0.02 |
| 99.2 | A′ | 58, -0.27 | 11, -0.05 | 4, -0.27 | 2, -0.06 |
| 103.4 | A′ | 1, 0.00 | 59, -0.29 | 34, -2.20 | 1, -0.02 |
| 104.7 | A″ | 1, 0.00 | 36, -0.17 | 49, -3.10 | 14, -0.34 |
| 111.8 | A″ | 1, -0.01 | 44, -0.23 | 32, -2.18 | 22, -0.58 |
| 114.5 | A′ | 0, 0.00 | 11, -0.06 | 5, -0.41 | 67, -1.77 |
| 119.6 | A″ | 5, -0.03 | 44, -0.25 | 39, -3.11 | 12, -0.68 |
| 121.1 | A″ | 2, -0.01 | 26, -0.15 | 27, -1.87 | 41, -0.91 |
| 126.6 | A″ | 0, 0.00 | 28, -0.16 | 18, -1.33 | 48, -1.30 |
| 128.3 | A′ | 2, -0.01 | 47, -0.28 | 23, -1.93* | 19, -0.55 |
| 130.4 | A′ | 2, -0.01 | 33, -0.20 | 47, -3.65* | 15, -0.48 |
| 135.4 | A′ | 1, -0.01 | 48, -0.31 | 26, -2.28 | 22, -0.72 |
| 136.5 | A′ | 4, -0.03 | 54, -0.35 | 34, -2.75 | 2, -0.07 |
| 136.9 | A″ | 2, -0.01 | 38, -0.24 | 28, -2.37 | 28, -0.90 |
| 141.6 | A′ | 2, -0.01 | 63, -0.42 | 28, -2.38 | 6, -0.19 |
| 144.1 | A″ | 0, 0.00 | 62, -0.42 | 25, -2.31 | 11, -0.41 |
| 146.3 | A″ | 2, -0.02 | 47, -0.32 | 42, -3.68 | 8, -0.27 |
| 146.9 | A′ | 0, 0.00 | 66, -0.45 | 17, -1.59 | 12, -0.42 |
| 154.5 | A″ | 0, 0.00 | 72, -0.52 | 26, -2.45 | 1, -0.02 |
| 157.7 | A′ | 0, 0.00 | 13, -0.10 | 6, -0.63 | 4, -0.17 |
| 158.5 | A″ | 2, -0.01 | 49, -0.36 | 35, -3.23 | 9, -0.37 |
| 160.4 | A″ | 5, -0.04 | 19, -0.15 | 10, -1.34 | 4, -0.16 |
| 164.6 | A″ | 2, -0.02 | 33, -0.25 | 23, -1.43* | 22, -0.86 |
| 166.6 | A″ | 4, -0.03 | 32, -0.25 | 41, -4.83* | 21, -0.84 |
| 166.6 | A′ | 0, 0.00 | 50, -0.39 | 32, -3.39 | 16, -0.71 |
| 170.8 | A′ | 0, 0.00 | 29, -0.23 | 30, -3.17 | 38, -1.44 |
| 178.2 | A′ | 0, 0.00 | 42, -0.35 | 35, -4.11 | 21, -0.93 |
| 180.1 | A″ | 1, 0.00 | 28, -0.24 | 46, -5.57 | 23, -1.01 |
| 183.2 | A′ | 0, 0.00 | 29, -0.25 | 10, -1.35 | 61, -2.64 |
| 185.6 | A′ | 0, 0.00 | 36, -0.31 | 22, -2.90 | 38, -1.65 |
| 187.5 | A″ | 0, 0.00 | 26, -0.23 | 46, -6.42* | 28, -1.27 |
| 190.1 | A″ | 0, 0.00 | 21, -0.19 | 60, -5.61* | 18, -0.69 |
| 192.8 | A′ | 0, 0.00 | 38, -0.35 | 42, -4.25 | 18, -0.81 |
| 193.6 | A″ | 0, 0.00 | 49, -0.44 | 43, -4.52 | 4, -0.18 |
| 194.9 | A′ | 0, 0.00 | 20, -0.18 | 76, -8.21* | 3, -0.14 |
| 197.9 | A′ | 0, 0.00 | 51, -0.47 | 37, -3.85 | 11, -0.43 |
| 200.0 | A″ | 1, -0.01 | 17, -0.16 | 71, -7.89 | 11, -0.50 |
| 200.7 | A′ | 0, 0.00 | 57, -0.54 | 29, -3.55 | 11, -0.46 |
| 206.8 | A″ | 0, 0.00 | 51, -0.50 | 40, -6.52* | 8, -0.39 |
| 209.9 | A′ | 0, 0.00 | 59, -0.58 | 40, -5.21 | 1, -0.03 |
| 210.8 | A″ | 0, 0.00 | 28, -0.27 | 63, -6.53* | 9, -0.44 |
| 212.2 | A′ | 0, 0.00 | 60, -0.59 | 32, -4.08 | 8, -0.38 |
| 214.8 | A″ | 0, 0.00 | 50, -0.51 | 47, -7.32* | 2, -0.12 |
| 219.7 | A″ | 0, 0.00 | 34, -0.33 | 63, -6.48* | 2, -0.13 |
| 224.0 | A′ | 1, -0.01 | 41, -0.43 | 49, -6.97 | 9, -0.43 |
| 224.1 | A″ | 0, 0.00 | 24, -0.25 | 63, -8.23 | 12, -0.66 |
| 229.9 | A″ | 0, 0.00 | 31, -0.33 | 30, -4.18 | 38, -1.96 |
| 230.8 | A′ | 0, 0.00 | 23, -0.25 | 68, -9.64 | 8, -0.45 |
| 232.0 | A″ | 0, 0.00 | 30, -0.32 | 39, -4.91 | 30, -1.48 |
| 236.4 | A′ | 0, 0.00 | 21, -0.24 | 71, -9.88 | 8, -0.41 |
| 237.3 | A″ | 0, 0.00 | 42, -0.46 | 31, -4.55 | 25, -1.32 |
| 243.7 | A′ | 0, 0.00 | 23, -0.26 | 68, -9.52 | 9, -0.53 |
| 246.7 | A′ | 0, 0.00 | 33, -0.39 | 61, -9.68 | 5, -0.30 |
| 251.6 | A′ | 0, 0.00 | 37, -0.44 | 50, -8.51 | 13, -0.75 |
| 254.7 | A′ | 0, 0.00 | 30, -0.34 | 63, -8.48* | 7, -0.32 |
| 257.7 | A″ | 0, 0.00 | 9, -0.11 | 84, -12.28 | 6, -0.37 |
| 259.6 | A′ | 0, 0.00 | 13, -0.17 | 83, -11.49* | 4, -0.20 |
| 261.5 | A′ | 0, 0.00 | 42, -0.50 | 51, -7.60 | 7, -0.38 |
| 264.4 | A″ | 0, 0.00 | 8, -0.10 | 84, -12.54 | 7, -0.44 |
| 266.3 | A″ | 0, 0.00 | 22, -0.29 | 73, -12.09 | 5, -0.26 |
| 271.8 | A″ | 0, 0.00 | 42, -0.53 | 56, -9.52 | 1, -0.07 |
| 273.7 | A′ | 0, 0.00 | 8, -0.11 | 90, -13.32 | 1, -0.08 |
| 275.1 | A″ | 0, 0.00 | 10, -0.14 | 87, -14.00 | 2, -0.13 |
| 275.1 | A′ | 0, 0.00 | 17, -0.21 | 81, -11.94 | 1, -0.08 |
| 280.8 | A″ | 0, 0.00 | 13, -0.21 | 85, -14.48 | 2, -0.13 |
| 283.0 | A″ | 0, 0.00 | 45, -0.59 | 52, -5.34* | 2, -0.15 |
| 285.3 | A″ | 0, 0.00 | 16, -0.19 | 80, -14.90* | 3, -0.19 |
| 288.9 | A′ | 0, 0.00 | 20, -0.27 | 75, -12.21 | 5, -0.34 |
| 290.8 | A′ | 0, 0.00 | 23, -0.31 | 72, -11.38 | 4, -0.27 |
| 295.0 | A′ | 0, 0.00 | 4, -0.05 | 94, -15.76 | 2, -0.13 |
| 302.2 | A″ | 0, 0.00 | 27, -0.38 | 72, -12.21* | 0, -0.02 |
| 302.7 | A′ | 0, 0.00 | 23, -0.32 | 76, -12.90 | 1, -0.09 |
| 303.1 | A″ | 0, 0.00 | 24, -0.34 | 74, -12.48* | 1, -0.09 |
| 314.5 | A″ | 0, 0.00 | 32, -0.47 | 67, -10.54 | 0, -0.03 |
| 315.5 | A″ | 0, 0.00 | 23, -0.33 | 76, -14.03 | 1, -0.09 |
| 321.3 | A′ | 0, 0.00 | 23, -0.34 | 77, -13.90 | 0, -0.03 |
| 327.2 | A″ | 0, 0.00 | 64, -0.99 | 36, -8.47 | 0, -0.01 |
| 336.7 | A″ | 0, 0.00 | 57, -0.90 | 42, -4.41 | 1, -0.05 |
| 338.0 | A″ | 0, 0.00 | 25, -0.37 | 73, -15.35 | 1, -0.08 |
| 338.4 | A′ | 0, 0.00 | 20, -0.33 | 78, -14.65* | 1, -0.07 |
| 340.9 | A′ | 0, 0.00 | 5, -0.09 | 94, -19.23* | 1, -0.04 |
| 349.4 | A′ | 0, 0.00 | 13, -0.21 | 87, -16.60* | 0, -0.01 |
| 350.7 | A′ | 0, 0.00 | 5, -0.08 | 94, -19.30* | 0, -0.03 |
| 354.4 | A′ | 0, 0.00 | 17, -0.29 | 81, -16.58 | 1, -0.09 |
| 384.8 | A′ | 0, 0.00 | 11, -0.20 | 89, -19.73 | 0, -0.01 |
| 391.3 | A′ | 0, 0.00 | 24, -0.45 | 76, -17.01 | 0, -0.02 |
| 391.4 | A′ | 0, 0.00 | 13, -0.22 | 87, -19.46 | 1, -0.07 |
| 398.6 | A″ | 0, 0.00 | 21, -0.39 | 79, -18.75 | 0, -0.01 |
| 398.9 | A′ | 0, 0.00 | 6, -0.11 | 94, -20.76 | 0, -0.01 |
| 399.7 | A′ | 0, 0.00 | 4, -0.07 | 96, -21.98 | 0, -0.03 |
| 400.5 | A″ | 0, 0.00 | 8, -0.16 | 91, -21.01 | 0, -0.01 |
| 405.8 | A″ | 0, 0.00 | 16, -0.30 | 84, -19.27 | 0, -0.01 |
| 410.9 | A′ | 0, 0.00 | 21, -0.41 | 78, -18.19 | 0, -0.02 |
| 412.1 | A″ | 0, 0.00 | 14, -0.26 | 86, -20.83 | 0, -0.01 |
| 413.8 | A″ | 0, 0.00 | 17, -0.34 | 82, -19.87 | 0, -0.03 |
| 415.5 | A″ | 0, 0.00 | 14, -0.27 | 85, -19.32 | 0, -0.03 |
| 416.4 | A′ | 0, 0.00 | 25, -0.49 | 75, -19.38* | 0, -0.02 |
| 418.9 | A′ | 0, 0.00 | 24, -0.46 | 76, -18.16* | 0, -0.02 |
| 420.8 | A′ | 0, 0.00 | 14, -0.26 | 86, -18.27* | 0, -0.02 |
| 421.2 | A″ | 0, 0.00 | 11, -0.21 | 89, -21.23 | 1, -0.05 |
| 423.2 | A″ | 0, 0.00 | 11, -0.21 | 89, -21.31 | 0, -0.01 |
| 426.3 | A′ | 0, 0.00 | 16, -0.31 | 84, -19.48 | 0, -0.01 |
| 426.8 | A″ | 0, 0.00 | 18, -0.35 | 82, -20.10 | 0, -0.03 |
| 431.5 | A″ | 0, 0.00 | 13, -0.25 | 87, -21.09 | 0, -0.02 |
| 434.9 | A′ | 0, 0.00 | 3, -0.05 | 97, -23.82 | 0, -0.02 |
| 443.2 | A″ | 0, 0.00 | 30, -0.61 | 70, -17.33 | 0, -0.01 |
| 446.7 | A″ | 0, 0.00 | 30, -0.63 | 70, -17.68 | 0, -0.01 |
| 455.5 | A″ | 0, 0.00 | 24, -0.51 | 75, -18.73 | 0, 0.00 |
| 462.2 | A″ | 0, 0.00 | 20, -0.44 | 79, -20.25 | 0, -0.02 |
| 464.4 | A″ | 0, 0.00 | 16, -0.35 | 83, -21.57 | 0, -0.01 |
| 475.3 | A″ | 0, 0.00 | 1, -0.03 | 98, -26.65 | 0, -0.01 |
| 475.8 | A′ | 0, 0.00 | 18, -0.40 | 82, -22.88 | 0, -0.01 |
| 485.3 | A″ | 0, 0.00 | 1, -0.03 | 98, -27.08 | 1, -0.06 |
| 486.2 | A′ | 0, 0.00 | 6, -0.14 | 93, -25.57 | 0, -0.04 |
| 491.2 | A″ | 0, 0.00 | 1, -0.02 | 99, -27.68 | 0, -0.01 |
| 492.0 | A′ | 0, 0.00 | 19, -0.42 | 81, -21.69* | 0, -0.02 |
| 496.1 | A′ | 0, 0.00 | 2, -0.04 | 97, -28.22* | 1, -0.07 |
| 504.5 | A′ | 0, 0.00 | 1, -0.01 | 99, -28.50 | 0, -0.01 |
| 580.2 | A″ | 0, 0.00 | 0, 0.00 | 100, -33.15 | 0, 0.00 |
| 585.0 | A″ | 0, 0.00 | 0, 0.00 | 100, -33.43 | 0, 0.00 |
| 586.3 | A′ | 0, 0.00 | 1, -0.01 | 99, -33.37 | 0, 0.00 |
| 601.0 | A″ | 0, 0.00 | 0, 0.00 | 100, -34.35 | 0, 0.00 |
| 605.1 | A′ | 0, 0.00 | 4, -0.10 | 96, -33.34 | 0, 0.00 |
| 615.2 | A′ | 0, 0.00 | 5, -0.13 | 95, -33.54 | 0, 0.00 |
| 620.5 | A″ | 0, 0.00 | 1, -0.03 | 99, -35.11 | 0, 0.00 |
| 635.0 | A″ | 0, 0.00 | 6, -0.18 | 94, -34.01 | 0, 0.00 |
| 643.0 | A″ | 0, 0.00 | 5, -0.16 | 95, -34.68 | 0, 0.00 |
| 654.6 | A′ | 0, 0.00 | 3, -0.08 | 97, -36.46 | 0, 0.00 |
| 660.0 | A′ | 0, 0.00 | 4, -0.12 | 96, -36.23 | 0, 0.00 |
| 664.3 | A′ | 0, 0.00 | 5, -0.14 | 95, -36.21 | 0, 0.00 |
| 667.9 | A′ | 0, 0.00 | 2, -0.07 | 98, -37.28 | 0, 0.00 |
| 675.0 | A″ | 0, 0.00 | 3, -0.10 | 97, -37.30 | 0, 0.00 |
| 682.3 | A″ | 0, 0.00 | 6, -0.18 | 94, -36.77 | 0, 0.00 |
| 682.9 | A′ | 0, 0.00 | 5, -0.15 | 95, -37.28 | 0, 0.00 |
| 683.9 | A′ | 0, 0.00 | 5, -0.17 | 95, -36.85 | 0, 0.00 |
| 689.4 | A″ | 0, 0.00 | 3, -0.09 | 97, -38.30 | 0, 0.00 |
| 699.1 | A″ | 0, 0.00 | 3, -0.10 | 97, -38.76 | 0, 0.00 |
| 707.6 | A′ | 0, 0.00 | 4, -0.14 | 96, -38.65 | 0, 0.00 |
| 707.7 | A″ | 0, 0.00 | 4, -0.12 | 96, -38.98 | 0, 0.00 |
| 719.8 | A′ | 0, 0.00 | 5, -0.17 | 95, -38.96 | 0, 0.00 |
| 739.7 | A″ | 0, 0.00 | 5, -0.18 | 95, -39.96 | 0, 0.00 |
| 739.8 | A′ | 0, 0.00 | 5, -0.18 | 95, -39.98 | 0, 0.00 |
| 740.6 | A′ | 0, 0.00 | 6, -0.20 | 94, -39.86 | 0, 0.00 |
| 774.5 | A′ | 0, 0.00 | 6, -0.21 | 94, -41.59 | 0, -0.01 |
| 777.7 | A′ | 0, 0.00 | 6, -0.21 | 94, -41.77 | 0, -0.01 |
| 792.1 | A″ | 0, 0.00 | 2, -0.08 | 98, -44.44 | 0, 0.00 |
| 796.5 | A″ | 0, 0.00 | 2, -0.08 | 98, -44.58 | 0, 0.00 |
| 799.9 | A″ | 0, 0.00 | 3, -0.11 | 97, -44.17 | 0, 0.00 |
| 806.2 | A′ | 0, 0.00 | 0, -0.01 | 100, -46.02 | 0, 0.00 |
| 806.2 | A″ | 0, 0.00 | 3, -0.11 | 97, -44.70 | 0, 0.00 |
| 818.2 | A″ | 0, 0.00 | 3, -0.12 | 97, -45.22 | 0, -0.01 |
| 820.2 | A′ | 0, 0.00 | 3, -0.12 | 97, -45.36 | 0, 0.00 |
| 824.3 | A″ | 0, 0.00 | 2, -0.09 | 98, -46.01 | 0, 0.00 |
| 833.9 | A′ | 0, 0.00 | 4, -0.15 | 96, -45.78 | 0, 0.00 |

For a small change of mass, or a mode that the element dominates, and unless the mode mixes with a near one of its own symmetry, a shift is close to ω[√(1 − s(1 − m/m′)) − 1], where m and m′ are the two masses and s is the element's share of the kinetic energy. That is exact for a diatomic molecule, and for any mode to first order in the change of mass. For the mode at 806 cm⁻¹ (A′) with ¹⁸O that is 806.2 × [√(1 − 0.998 × 0.1111) − 1] = -46.02 cm⁻¹, against -46.02 from the whole matrix. The shifts are harmonic, and leave out the change of volume and the disorder of a mixture of isotopes.

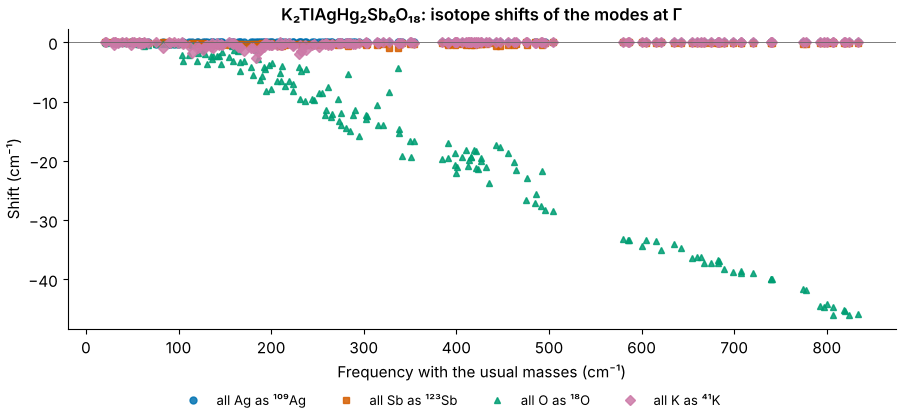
How far each real mode at Γ of ordering F1-26 (Cc) moves when all atoms of one element are given another isotope's mass.
